# Raman spectra of a single crystal: La2Cr5O18, polymorph S2

The nominal charges in La2Cr5O18 are La +3, Cr +6 and O -2.

The modes are from r²SCAN+rVV10, and the response to a field from r²SCAN, in our DFT code.

A single crystal shows a mode's Raman tensor entry by entry. With the laser polarised along i and the analyser along j, a line's area goes as the square of the entry ij, summed over a degenerate mode's partners, times (ν₀ − ν)⁴ (n + 1)/ν, as in a powder. So turning the crystal sorts the lines by symmetry. The tensors are those calculated for the Raman spectrum, in the Cartesian axes of the relaxed cell, and are printed in its log.

The largest area is that of the mode at 1009 cm⁻¹ (A′) in the geometry yy, where the squared entry is 102.6429 Å⁴/amu. With that as 100, at 532 nm and 300 K, the areas are:

| cm⁻¹ | Symmetry | xx | yy | zz | yz | xz | xy |
| --- | --- | --- | --- | --- | --- | --- | --- |
| 41.1 | A″ | 0.0 | 0.0 | 0.0 | 28.8 | 0.0 | 3.9 |
| 43.4 | A″ | 0.0 | 0.0 | 0.0 | 0.3 | 0.0 | 0.4 |
| 61.6 | A′ | 5.4 | 2.5 | 8.8 | 0.0 | 0.0 | 0.0 |
| 75.6 | A′ | 13.1 | 5.7 | 0.6 | 0.0 | 0.2 | 0.0 |
| 84.1 | A′ | 0.6 | 0.5 | 0.0 | 0.0 | 0.1 | 0.0 |
| 86.8 | A″ | 0.0 | 0.0 | 0.0 | 2.0 | 0.0 | 0.0 |
| 91.8 | A′ | 2.9 | 0.4 | 2.1 | 0.0 | 0.2 | 0.0 |
| 98.2 | A″ | 0.0 | 0.0 | 0.0 | 0.1 | 0.0 | 4.1 |
| 102.1 | A′ | 0.0 | 4.7 | 0.2 | 0.0 | 1.9 | 0.0 |
| 103.0 | A″ | 0.0 | 0.0 | 0.0 | 4.0 | 0.0 | 1.1 |
| 112.2 | A″ | 0.0 | 0.0 | 0.0 | 1.8 | 0.0 | 7.4 |
| 121.9 | A′ | 0.1 | 0.7 | 0.3 | 0.0 | 0.0 | 0.0 |
| 126.8 | A″ | 0.0 | 0.0 | 0.0 | 7.3 | 0.0 | 1.2 |
| 131.0 | A″ | 0.0 | 0.0 | 0.0 | 0.1 | 0.0 | 0.1 |
| 136.7 | A′ | 0.1 | 1.4 | 1.2 | 0.0 | 0.4 | 0.0 |
| 138.2 | A″ | 0.0 | 0.0 | 0.0 | 1.2 | 0.0 | 0.7 |
| 140.7 | A′ | 2.9 | 0.2 | 3.4 | 0.0 | 0.0 | 0.0 |
| 143.1 | A′ | 1.7 | 0.1 | 6.4 | 0.0 | 0.1 | 0.0 |
| 149.1 | A″ | 0.0 | 0.0 | 0.0 | 0.4 | 0.0 | 0.0 |
| 160.3 | A′ | 4.2 | 0.2 | 20.6 | 0.0 | 0.6 | 0.0 |
| 163.0 | A′ | 0.2 | 0.0 | 0.1 | 0.0 | 0.3 | 0.0 |
| 165.5 | A″ | 0.0 | 0.0 | 0.0 | 0.1 | 0.0 | 1.1 |
| 175.7 | A′ | 0.7 | 0.4 | 8.7 | 0.0 | 0.0 | 0.0 |
| 190.8 | A′ | 1.2 | 1.1 | 2.4 | 0.0 | 0.7 | 0.0 |
| 191.3 | A″ | 0.0 | 0.0 | 0.0 | 0.6 | 0.0 | 11.6 |
| 208.2 | A′ | 0.0 | 0.0 | 0.0 | 0.0 | 2.8 | 0.0 |
| 235.3 | A″ | 0.0 | 0.0 | 0.0 | 0.8 | 0.0 | 8.9 |
| 241.5 | A′ | 1.1 | 5.9 | 0.0 | 0.0 | 0.5 | 0.0 |
| 245.7 | A″ | 0.0 | 0.0 | 0.0 | 3.1 | 0.0 | 28.1 |
| 246.9 | A′ | 2.2 | 44.6 | 0.0 | 0.0 | 1.1 | 0.0 |
| 252.3 | A″ | 0.0 | 0.0 | 0.0 | 2.3 | 0.0 | 0.3 |
| 269.6 | A″ | 0.0 | 0.0 | 0.0 | 40.1 | 0.0 | 0.0 |
| 294.8 | A″ | 0.0 | 0.0 | 0.0 | 0.7 | 0.0 | 0.1 |
| 329.9 | A′ | 0.1 | 6.4 | 1.6 | 0.0 | 0.8 | 0.0 |
| 346.5 | A′ | 0.1 | 1.0 | 0.3 | 0.0 | 0.6 | 0.0 |
| 350.8 | A′ | 2.2 | 0.3 | 4.1 | 0.0 | 0.7 | 0.0 |
| 358.1 | A′ | 0.2 | 0.0 | 0.8 | 0.0 | 0.6 | 0.0 |
| 369.4 | A′ | 0.1 | 3.9 | 0.3 | 0.0 | 21.2 | 0.0 |
| 370.5 | A″ | 0.0 | 0.0 | 0.0 | 0.9 | 0.0 | 0.1 |
| 373.1 | A″ | 0.0 | 0.0 | 0.0 | 1.3 | 0.0 | 4.0 |
| 377.8 | A′ | 0.2 | 0.5 | 1.0 | 0.0 | 1.0 | 0.0 |
| 378.5 | A″ | 0.0 | 0.0 | 0.0 | 0.7 | 0.0 | 2.6 |
| 380.1 | A″ | 0.0 | 0.0 | 0.0 | 0.6 | 0.0 | 2.0 |
| 380.9 | A″ | 0.0 | 0.0 | 0.0 | 9.0 | 0.0 | 0.7 |
| 381.8 | A′ | 0.0 | 2.4 | 0.0 | 0.0 | 0.8 | 0.0 |
| 390.2 | A′ | 11.9 | 2.3 | 11.9 | 0.0 | 5.5 | 0.0 |
| 393.7 | A″ | 0.0 | 0.0 | 0.0 | 1.4 | 0.0 | 14.3 |
| 397.0 | A″ | 0.0 | 0.0 | 0.0 | 0.7 | 0.0 | 0.5 |
| 400.0 | A′ | 3.5 | 0.4 | 0.3 | 0.0 | 1.5 | 0.0 |
| 401.0 | A′ | 4.4 | 0.1 | 4.2 | 0.0 | 8.0 | 0.0 |
| 406.6 | A′ | 6.5 | 0.0 | 10.4 | 0.0 | 1.0 | 0.0 |
| 437.0 | A″ | 0.0 | 0.0 | 0.0 | 13.3 | 0.0 | 2.7 |
| 575.9 | A′ | 1.3 | 1.1 | 1.3 | 0.0 | 0.0 | 0.0 |
| 592.4 | A′ | 5.6 | 1.5 | 3.2 | 0.0 | 0.0 | 0.0 |
| 804.8 | A″ | 0.0 | 0.0 | 0.0 | 0.2 | 0.0 | 0.6 |
| 807.0 | A′ | 0.5 | 0.3 | 0.4 | 0.0 | 0.1 | 0.0 |
| 839.7 | A″ | 0.0 | 0.0 | 0.0 | 0.4 | 0.0 | 0.1 |
| 883.6 | A′ | 0.6 | 12.6 | 5.2 | 0.0 | 0.3 | 0.0 |
| 886.7 | A″ | 0.0 | 0.0 | 0.0 | 7.7 | 0.0 | 0.0 |
| 942.4 | A″ | 0.0 | 0.0 | 0.0 | 1.8 | 0.0 | 2.1 |
| 947.8 | A″ | 0.0 | 0.0 | 0.0 | 1.0 | 0.0 | 10.0 |
| 953.0 | A′ | 0.2 | 0.5 | 20.4 | 0.0 | 9.7 | 0.0 |
| 959.4 | A″ | 0.0 | 0.0 | 0.0 | 12.1 | 0.0 | 0.4 |
| 960.5 | A′ | 0.4 | 0.4 | 9.7 | 0.0 | 1.3 | 0.0 |
| 966.8 | A′ | 28.5 | 0.7 | 1.7 | 0.0 | 3.1 | 0.0 |
| 974.1 | A″ | 0.0 | 0.0 | 0.0 | 12.0 | 0.0 | 3.9 |
| 977.6 | A″ | 0.0 | 0.0 | 0.0 | 12.2 | 0.0 | 10.2 |
| 981.7 | A′ | 4.1 | 12.5 | 23.7 | 0.0 | 6.0 | 0.0 |
| 1001.3 | A′ | 1.5 | 0.3 | 0.2 | 0.0 | 0.2 | 0.0 |
| 1009.1 | A′ | 92.9 | 100.0 | 68.9 | 0.0 | 0.1 | 0.0 |
| 1046.4 | A″ | 0.0 | 0.0 | 0.0 | 1.5 | 0.0 | 0.0 |
| 1051.2 | A′ | 1.4 | 4.1 | 1.7 | 0.0 | 0.1 | 0.0 |

The polar modes' values are for transverse waves, and a geometry that makes a longitudinal or an oblique wave would shift them.

The Raman tensors are static ones, which hold for a laser well below the crystal's electronic transitions. On its k-mesh, r²SCAN+rVV10 gives a gap of 2.56 eV and a smallest direct gap of 2.60 eV. The r²SCAN run for the field gives a gap of 2.53 eV on its own mesh. HSE06 gives 3.68 eV, on the mesh of its run in a field. The laser's 2.33 eV is 0.20 eV below the smallest calculated gap, where the approach to resonance can already strengthen some lines more than others.

These gaps are only a guide to where absorption starts, since semilocal functionals tend to make gaps too small, a k-mesh can miss the band edges, and excitons are left out. The modes' frequencies and symmetries don't depend on the laser, but the strengths are those of scattering far from resonance, and a spectrum measured with this laser may have different ones.

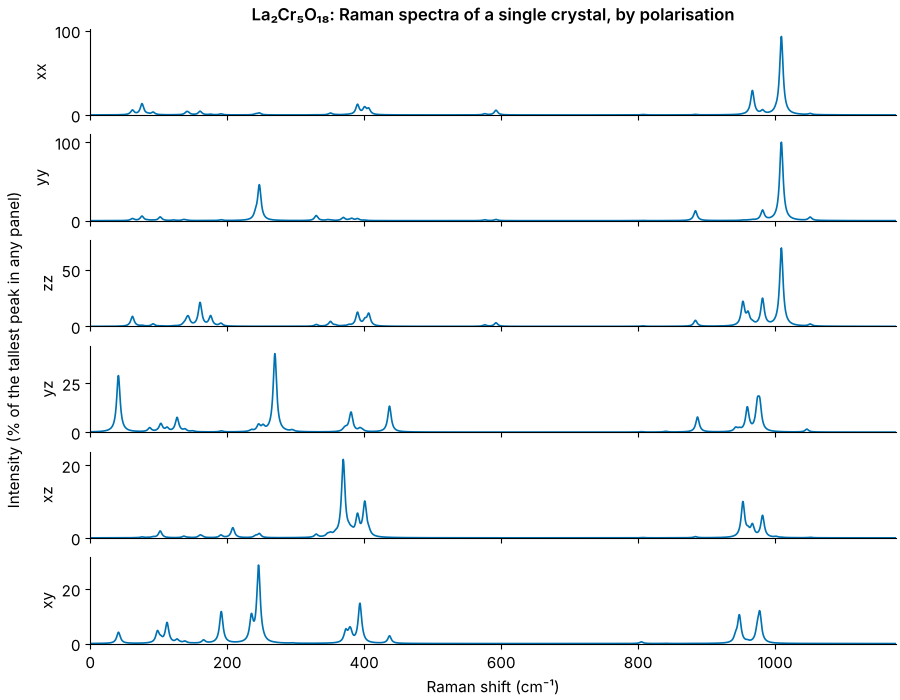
The Raman spectra of a single crystal of polymorph S2 of La2Cr5O18 at 532 nm and 300 K, with resonance left out. Each panel's two letters are the Cartesian axes along which the incoming and the scattered light are polarised, and each has its own scale. Lines are drawn 6 cm⁻¹ wide.
